# Charges and bonding: Th4Sc2Pd2O13, polymorph F3

The nominal charges in Th4Sc2Pd2O13 are Th +4, Sc +3, Pd +2 and O -2.

Values are for ordering F3-1 (C2) alone. It stands for 100% of this polymorph's weight at 300 K, which includes any orderings that have no DFT of their own.

Bader's analysis divides space at the surfaces across which the electron density has no gradient, so that each nucleus has a basin. The basins were found in the density of all electrons, rebuilt from the projector-augmented waves, with the weights of Yu and Trinkle in critic2. The smooth valence density was then added up in them, since a grid can't resolve the cusps at the nuclei.

The cell has 21 atoms, and these vectors in Å, which fix the axes x, y and z and all fractional coordinates: a₁ = (0.0000, -3.8993, 0.0000); a₂ = (-8.3865, 1.9497, 0.0085); a₃ = (1.3206, 0.0000, -8.5588). The density is that of r²SCAN+rVV10 in VASP at 600 eV, on a 6×3×3 mesh of k-points, and is tabulated on a grid of 60×128×128 points.

```
       N       E                     dE             d eps       ncg     rms          rms(c)
DAV:   1    -0.508757094398E+03   -0.50876E+03   -0.99911E+00  9248   0.243E+01    0.689E+00
DAV:   2    -0.508326556621E+03    0.43054E+00   -0.21073E+00  7264   0.202E+01    0.352E+00
DAV:   3    -0.508379145285E+03   -0.52589E-01   -0.12658E+00 10080   0.729E+00    0.198E+00
DAV:   4    -0.508362746625E+03    0.16399E-01   -0.15912E-01  9112   0.365E+00    0.930E-01
DAV:   5    -0.508364458466E+03   -0.17118E-02   -0.47016E-02  9832   0.122E+00    0.456E-01
DAV:   6    -0.508363652042E+03    0.80642E-03   -0.93790E-03 10298   0.723E-01    0.276E-01
DAV:   7    -0.508363936448E+03   -0.28441E-03   -0.27453E-03  9552   0.340E-01    0.196E-01
DAV:   8    -0.508363785176E+03    0.15127E-03   -0.93096E-04 10210   0.284E-01    0.697E-02
DAV:   9    -0.508363801944E+03   -0.16768E-04   -0.30706E-04  8760   0.104E-01    0.330E-02
DAV:  10    -0.508363805036E+03   -0.30924E-05   -0.28003E-05  5803   0.489E-02
   1 F= -.50836381E+03 E0= -.50836381E+03  d E =-.205375E-56
```

This is critic2's table, with the atoms in order of atomic number. Volumes are in bohr³, each of 0.14818 Å³. The last column has the valence electrons in each basin, and the columns cp, ncp and mult, which label the sites, aren't used. Nor are Pop and Lap, the sums of the whole density and its Laplacian, which the cusps spoil.

```
* Integrated atomic properties
# Integrable properties 1 to 4
# Id   cp   ncp   Name  Z   mult     Volume            Pop             Lap          electrons
  1    1    1      O    8   --   8.57194557E+01  9.22481256E+00 -2.22012071E-01  7.23452284E+00
  2    2    1      O    8   --   8.55703566E+01  9.20665954E+00 -1.10965614E-01  7.23294731E+00
  3    3    2      O    8   --   7.60276255E+01  9.10569666E+00  4.67057706E-01  7.07100259E+00
  4    4    3      O    8   --   8.86118131E+01  9.33475418E+00 -1.16813254E+00  7.37793774E+00
  5    5    3      O    8   --   8.85949482E+01  9.33444010E+00 -1.34121363E-01  7.37783841E+00
  6    6    4      O    8   --   8.13675687E+01  9.19941512E+00 -6.38750651E-01  7.22706530E+00
  7    7    5      O    8   --   8.95840939E+01  9.38394387E+00 -1.11113215E-01  7.38236992E+00
  8    8    6      O    8   --   8.01429023E+01  9.27351793E+00  3.52058498E-02  7.26204847E+00
  9    9    4      O    8   --   8.09686003E+01  9.22356403E+00 -7.47664158E-01  7.22287423E+00
  10   10   7      O    8   --   8.13353413E+01  9.37073558E+00 -1.51520620E+00  7.35935993E+00
  11   11   6      O    8   --   8.03493590E+01  9.27686408E+00 -1.19484965E+00  7.26397371E+00
  12   12   7      O    8   --   8.12870068E+01  9.39636060E+00 -9.83817257E-01  7.35902192E+00
  13   13   5      O    8   --   8.95141073E+01  9.38386398E+00 -3.26658960E-01  7.38158087E+00
  14   14   8      Sc   21  --   6.05617818E+01  1.82761488E+01 -8.56917744E-02  8.91867977E+00
  15   15   8      Sc   21  --   6.03862447E+01  1.84209860E+01 -5.47608584E-02  8.91674524E+00
  16   16   9      Pd   46  --   1.11052356E+02  4.35479992E+01  1.70351552E-01  1.72248403E+01
  17   17   9      Pd   46  --   1.10975911E+02  4.35914880E+01 -9.74203477E-02  1.72237518E+01
  18   18   10     Th   90  --   1.16271101E+02  8.42755272E+01  1.00390696E+00  9.23156932E+00
  19   19   11     Th   90  --   1.11963304E+02  8.81809336E+01  3.44355360E+00  9.25021437E+00
  20   20   11     Th   90  --   1.11923355E+02  8.47662216E+01  2.46556401E+00  9.25009361E+00
  21   21   10     Th   90  --   1.16257525E+02  8.03532694E+01 -1.94475028E-01  9.23156215E+00
------------------------------------------------------------------------------------------------
  Sum                            1.88846476E+03  5.82127202E+02  5.93361471E-12  1.84000000E+02
```

critic2 took 3.8 s, reading the grids included, with 16 threads (AMD EPYC).

The basins hold 184.000 of the cell's 184 valence electrons, and fill 279.84 of its 279.84 Å³. An atom's charge is the valence count that the calculation gives it, less the electrons N in its basin. Its radius is that of a sphere of the basin's volume.

| Site | Atoms | Fractional position | Valence | N | Charge (e) | Volume (Å³) | Radius (Å) |
| --- | --- | --- | --- | --- | --- | --- | --- |
| Th1 | 2 | 0.568 0.094 0.238 | 12 | 9.232 | +2.768 | 17.23 | 1.60 |
| Th2 | 2 | 0.167 0.304 0.932 | 12 | 9.250 | +2.750 | 16.59 | 1.58 |
| Sc | 2 | 0.290 0.487 0.339 | 11 | 8.918 | +2.082 | 8.96 | 1.29 |
| Pd | 2 | 0.126 0.803 0.417 | 18 | 17.224 | +0.776 | 16.45 | 1.58 |
| O1 | 2 | 0.280 0.658 0.552 | 6 | 7.234 | -1.234 | 12.69 | 1.45 |
| O2 | 1 | 0.494 0.000 0.500 | 6 | 7.071 | -1.071 | 11.27 | 1.39 |
| O3 | 2 | 0.592 0.150 0.973 | 6 | 7.378 | -1.378 | 13.13 | 1.46 |
| O4 | 2 | 0.222 0.406 0.684 | 6 | 7.225 | -1.225 | 12.03 | 1.42 |
| O5 | 2 | 0.882 0.747 0.795 | 6 | 7.382 | -1.382 | 13.27 | 1.47 |
| O6 | 2 | 0.048 0.064 0.740 | 6 | 7.263 | -1.263 | 11.89 | 1.42 |
| O7 | 2 | 0.295 0.545 0.111 | 6 | 7.359 | -1.359 | 12.05 | 1.42 |

For an error bar the charges were found again in r²SCAN with lighter settings: 500 eV, a 3×2×2 mesh, a grid of 48×108×108 points and no rVV10.

```
* Integrated atomic properties
# Integrable properties 1 to 4
# Id   cp   ncp   Name  Z   mult     Volume            Pop             Lap          electrons
  1    1    1      O    8   --   8.58323003E+01  9.18216156E+00 -9.18715401E-02  7.23717949E+00
  2    2    1      O    8   --   8.56734182E+01  9.27229398E+00 -4.85864982E-01  7.23549431E+00
  3    3    2      O    8   --   7.61930018E+01  9.17717760E+00  2.23934286E+00  7.07383758E+00
  4    4    3      O    8   --   8.86166491E+01  9.38050152E+00 -3.66855305E+00  7.37958014E+00
  5    5    3      O    8   --   8.85976466E+01  9.44501052E+00 -8.11544504E-01  7.37946655E+00
  6    6    4      O    8   --   8.13121368E+01  9.26504487E+00  3.39332716E+00  7.22861973E+00
  7    7    5      O    8   --   8.95646522E+01  9.35345612E+00  2.22628023E-01  7.38360055E+00
  8    8    6      O    8   --   8.00639979E+01  9.29372659E+00  6.40430652E-01  7.26387940E+00
  9    9    4      O    8   --   8.08441744E+01  9.36396877E+00  9.21639743E-01  7.22376036E+00
  10   10   7      O    8   --   8.13243383E+01  9.48488986E+00 -9.21960900E-01  7.36091144E+00
  11   11   6      O    8   --   8.02964038E+01  9.36943960E+00  1.29224000E+00  7.26599667E+00
  12   12   7      O    8   --   8.12714743E+01  9.63652403E+00  3.59244977E+00  7.36054318E+00
  13   13   5      O    8   --   8.94858092E+01  9.34116060E+00 -6.15753259E+00  7.38274165E+00
  14   14   8      Sc   21  --   6.06489646E+01  1.80228871E+01  2.07498751E-01  8.91698038E+00
  15   15   8      Sc   21  --   6.04455301E+01  1.76672604E+01  1.04129819E-01  8.91480597E+00
  16   16   9      Pd   46  --   1.10937184E+02  4.67408447E+01 -3.92223034E-02  1.72215897E+01
  17   17   9      Pd   46  --   1.10834553E+02  4.35609475E+01  1.29162713E-01  1.72201697E+01
  18   18   10     Th   90  --   1.16312021E+02  8.28018426E+01  6.77562234E-01  9.22877074E+00
  19   19   11     Th   90  --   1.11979079E+02  9.49765870E+01  1.46421688E-02  9.24669947E+00
  20   20   11     Th   90  --   1.11934862E+02  8.08522655E+01  2.38770263E-01  9.24660190E+00
  21   21   10     Th   90  --   1.16296560E+02  8.24892960E+01 -1.49727429E+00  9.22876467E+00
------------------------------------------------------------------------------------------------
  Sum                            1.88846476E+03  5.88677286E+02  1.57924784E-11  1.83999994E+02
```

critic2 took 1.8 s, reading the grids included, with 16 threads (Intel(R) Xeon(R) Processor @ 2.80GHz).

Then they were found with those settings in the hybrid HSE06.

```
       N       E                     dE             d eps       ncg     rms          rms(c)
DAV:   1    -0.221030631915E+03   -0.22103E+03   -0.64780E+00  2664   0.174E+01    0.956E+00
DAV:   2    -0.221157230884E+03   -0.12660E+00   -0.75383E-01  3304   0.766E+00    0.820E+00
DAV:   3    -0.221150135174E+03    0.70957E-02   -0.84467E-02  3254   0.231E+00    0.695E+00
DAV:   4    -0.221137329492E+03    0.12806E-01   -0.15070E-02  2838   0.117E+00    0.511E+00
DAV:   5    -0.221129731504E+03    0.75980E-02   -0.44456E-03  2076   0.585E-01    0.388E+00
DAV:   6    -0.221126016834E+03    0.37147E-02   -0.43753E-03  1726   0.462E-01    0.290E+00
DAV:   7    -0.221124363254E+03    0.16536E-02   -0.26541E-03  1606   0.394E-01    0.214E+00
DAV:   8    -0.221123577372E+03    0.78588E-03   -0.10596E-03  1198   0.414E-01    0.160E+00
DAV:   9    -0.221123255662E+03    0.32171E-03   -0.15562E-03  1230   0.396E-01    0.119E+00
DAV:  10    -0.221123128232E+03    0.12743E-03   -0.76269E-04  1120   0.395E-01    0.887E-01
DAV:  11    -0.221123093621E+03    0.34611E-04   -0.72810E-04  1082   0.381E-01    0.664E-01
DAV:  12    -0.221123106817E+03   -0.13196E-04   -0.64162E-04  1066   0.364E-01    0.497E-01
DAV:  13    -0.221123156983E+03   -0.50166E-04   -0.72951E-04  1072   0.343E-01    0.373E-01
DAV:  14    -0.221123201379E+03   -0.44396E-04   -0.49708E-04  1050   0.318E-01
   1 F= -.22112320E+03 E0= -.22112320E+03  d E =-.387390E-23
```

```
* Integrated atomic properties
# Integrable properties 1 to 4
# Id   cp   ncp   Name  Z   mult     Volume            Pop             Lap          electrons
  1    1    1      O    8   --   8.64098695E+01  9.21449308E+00  1.09981409E-01  7.26906772E+00
  2    2    1      O    8   --   8.62450289E+01  9.30452351E+00 -4.59789972E-01  7.26734028E+00
  3    3    2      O    8   --   7.68965265E+01  9.21152133E+00  2.19727751E+00  7.10765493E+00
  4    4    3      O    8   --   8.91004756E+01  9.40737494E+00 -3.22797104E+00  7.40649467E+00
  5    5    3      O    8   --   8.90800889E+01  9.47184136E+00 -7.86042276E-01  7.40637648E+00
  6    6    4      O    8   --   8.18405808E+01  9.29847616E+00  3.41542740E+00  7.26173887E+00
  7    7    5      O    8   --   9.00444663E+01  9.38231337E+00  3.90430964E-01  7.41253706E+00
  8    8    6      O    8   --   8.06039330E+01  9.32136049E+00  7.79012583E-01  7.29087298E+00
  9    9    4      O    8   --   8.13598053E+01  9.39727090E+00  9.46953516E-01  7.25681778E+00
  10   10   7      O    8   --   8.17773367E+01  9.51470825E+00 -9.05148749E-01  7.39064895E+00
  11   11   6      O    8   --   8.08386876E+01  9.39703761E+00  1.31463142E+00  7.29299225E+00
  12   12   7      O    8   --   8.17205328E+01  9.66624431E+00  3.81218037E+00  7.39026059E+00
  13   13   5      O    8   --   8.99690261E+01  9.37002845E+00 -5.73537033E+00  7.41168286E+00
  14   14   8      Sc   21  --   5.99564102E+01  1.79639675E+01  2.09005450E-01  8.85825086E+00
  15   15   8      Sc   21  --   5.97562707E+01  1.76083698E+01  1.52455423E-01  8.85610930E+00
  16   16   9      Pd   46  --   1.10018900E+02  4.67164268E+01 -1.39243654E-02  1.71971151E+01
  17   17   9      Pd   46  --   1.09917208E+02  4.35362901E+01  2.00728362E-02  1.71957415E+01
  18   18   10     Th   90  --   1.15391286E+02  8.27432600E+01  4.52097315E-01  9.17096084E+00
  19   19   11     Th   90  --   1.11102241E+02  9.49225874E+01 -9.85568269E-01  9.19321035E+00
  20   20   11     Th   90  --   1.11060778E+02  8.07982557E+01  1.22905005E-01  9.19315546E+00
  21   21   10     Th   90  --   1.15375305E+02  8.24307570E+01 -1.80861620E+00  9.17096478E+00
------------------------------------------------------------------------------------------------
  Sum                            1.88846476E+03  5.88677108E+02  1.19155796E-11  1.83999994E+02
```

The error bar is the root of the sum of the squares of the two changes in each element's mean. It covers the settings and the choice between these two functionals, and not the choice of how to divide space.

| Element | First run (e) | Lighter settings (e) | HSE06 (e) | ± |
| --- | --- | --- | --- | --- |
| Th | +2.759 | +2.762 | +2.818 | 0.056 |
| Sc | +2.082 | +2.084 | +2.143 | 0.059 |
| Pd | +0.776 | +0.779 | +0.804 | 0.025 |
| O | -1.289 | -1.290 | -1.320 | 0.030 |

Hirshfeld's rule divides space otherwise. It shares the density at each point among the atoms in proportion to their free, neutral densities, and usually gives smaller charges. Here it was applied to the smooth valence density of the first run.

```
* Integrated atomic properties
# Integrable properties 1 to 4
# Id   cp   ncp   Name  Z   mult     Volume            Pop             Lap          electrons
  1    1    1      O    8   --   5.31736567E+01  8.33284659E+00 -2.45027642E+00  6.34276590E+00
  2    2    1      O    8   --   5.31736714E+01  8.31627059E+00 -2.44886519E+00  6.34276725E+00
  3    3    2      O    8   --   5.29100219E+01  8.36438181E+00 -2.08751849E+00  6.32727615E+00
  4    4    3      O    8   --   4.98431163E+01  8.28457985E+00 -3.11746421E+00  6.32265338E+00
  5    5    3      O    8   --   4.98431157E+01  8.28436485E+00 -3.11749243E+00  6.32265336E+00
  6    6    4      O    8   --   5.06267838E+01  8.31818539E+00 -2.45784979E+00  6.34537680E+00
  7    7    5      O    8   --   5.05494148E+01  8.34379243E+00 -3.02527059E+00  6.33878263E+00
  8    8    6      O    8   --   4.98272378E+01  8.34587667E+00 -2.73756109E+00  6.32950803E+00
  9    9    4      O    8   --   5.06268007E+01  8.34652636E+00 -2.46084373E+00  6.34537761E+00
  10   10   7      O    8   --   4.79407187E+01  8.34451746E+00 -3.05406225E+00  6.32850844E+00
  11   11   6      O    8   --   4.98272550E+01  8.34729852E+00 -2.73748262E+00  6.32950898E+00
  12   12   7      O    8   --   4.79407200E+01  8.37048052E+00 -3.05764057E+00  6.32850818E+00
  13   13   5      O    8   --   5.05494134E+01  8.34450224E+00 -3.02555182E+00  6.33878258E+00
  14   14   8      Sc   21  --   1.22560116E+02  1.98873432E+01  4.51455954E+00  1.05176593E+01
  15   15   8      Sc   21  --   1.22560133E+02  2.00341155E+01  4.51166555E+00  1.05176598E+01
  16   16   9      Pd   46  --   1.05030672E+02  4.37239819E+01 -2.96804238E-01  1.74042415E+01
  17   17   9      Pd   46  --   1.05030684E+02  4.37685586E+01 -2.96470246E-01  1.74042406E+01
  18   18   10     Th   90  --   1.99719421E+02  8.64840355E+01  6.90550615E+00  1.14519402E+01
  19   19   11     Th   90  --   1.88506182E+02  9.03691739E+01  6.76646620E+00  1.14549243E+01
  20   20   11     Th   90  --   1.88506180E+02  8.69545838E+01  6.76640428E+00  1.14549244E+01
  21   21   10     Th   90  --   1.99719442E+02  8.25617862E+01  6.90655196E+00  1.14519404E+01
------------------------------------------------------------------------------------------------
  Sum                            1.88846476E+03  5.82127202E+02 -7.77919951E-11  1.84000000E+02
```

critic2 took 10.5 s, reading the grids included, with 16 threads (AMD EPYC).

| Element | Valence | Mean N | Hirshfeld charge (e) | Bader charge (e) |
| --- | --- | --- | --- | --- |
| Th | 12 | 11.453 | +0.547 | +2.759 |
| Sc | 11 | 10.518 | +0.482 | +2.082 |
| Pd | 18 | 17.404 | +0.596 | +0.776 |
| O | 6 | 6.334 | -0.334 | -1.289 |

The nominal charges are oxidation states that were assumed with the composition, and not calculated, so they need not be this structure's. Against them the mean Bader charges are Th +2.76 for +4 (69%), Sc +2.08 for +3 (69%), Pd +0.78 for +2 (39%) and O -1.29 for -2 (64%).

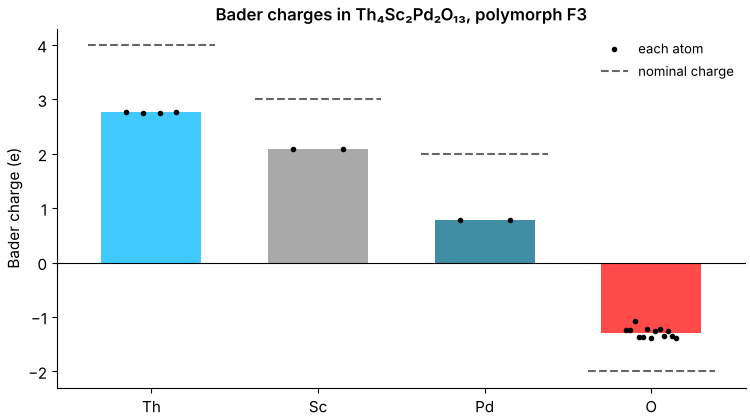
The Bader charge of each atom (dots) and each element's mean (bars), with the assumed nominal charges (dashed).

Neighbours are pairs with no third atom in the sphere that they span, and within 1.2 times either atom's nearest distance, with each distance scaled by the two covalent radii. A contact with under a fifth of the density of the densest one between the same elements is left out, as is one whose line dips twice. Along each pair's straight line the density of all electrons was interpolated, and its least value found. That lies close to the bond critical point of an unbent bond. It is low where closed shells touch, and higher where electrons are shared. Its place divides the distance into two radii.

| Pair | Distance (Å) | In the cell | Least density (e/Å³) | First radius (Å) | Second radius (Å) |
| --- | --- | --- | --- | --- | --- |
| Pd–O2 | 1.997 | 2 | 0.778 | 1.04 | 0.96 |
| Pd–O4 | 2.001 | 2 | 0.763 | 1.04 | 0.96 |
| Pd–O1 | 2.020 | 2 | 0.747 | 1.05 | 0.97 |
| Pd–O6 | 2.051 | 2 | 0.665 | 1.07 | 0.98 |
| Th2–O7 | 2.343 | 2 | 0.540 | 1.29 | 1.05 |
| Th2–O7 | 2.359 | 2 | 0.525 | 1.30 | 1.06 |
| Th1–O5 | 2.364 | 2 | 0.518 | 1.30 | 1.06 |
| Th1–O6 | 2.369 | 2 | 0.504 | 1.30 | 1.07 |
| Th2–O3 | 2.391 | 2 | 0.489 | 1.32 | 1.08 |
| Th1–O6 | 2.395 | 2 | 0.491 | 1.32 | 1.08 |
| Th2–O3 | 2.399 | 2 | 0.479 | 1.32 | 1.08 |
| Th2–O7 | 2.409 | 2 | 0.468 | 1.32 | 1.08 |
| Th1–O3 | 2.411 | 2 | 0.471 | 1.33 | 1.08 |
| Th2–O6 | 2.414 | 2 | 0.465 | 1.33 | 1.09 |
| Th2–O4 | 2.436 | 2 | 0.454 | 1.34 | 1.10 |
| Th1–O5 | 2.444 | 2 | 0.437 | 1.34 | 1.10 |
| Th2–O5 | 2.459 | 2 | 0.421 | 1.35 | 1.11 |
| Th1–O2 | 2.518 | 2 | 0.374 | 1.38 | 1.13 |
| Th1–O3 | 2.529 | 2 | 0.360 | 1.39 | 1.14 |
| Th1–O1 | 2.553 | 2 | 0.344 | 1.38 | 1.17 |
| Sc–O4 | 2.072 | 2 | 0.534 | 1.04 | 1.04 |
| Sc–O7 | 2.107 | 2 | 0.490 | 1.05 | 1.05 |
| Sc–O5 | 2.123 | 2 | 0.469 | 1.06 | 1.06 |
| Sc–O1 | 2.195 | 2 | 0.403 | 1.08 | 1.12 |
| Sc–O4 | 2.265 | 2 | 0.335 | 1.11 | 1.16 |
| Sc–O1 | 2.281 | 2 | 0.327 | 1.12 | 1.16 |
| Th2–Pd | 3.128 | 2 | 0.179 | 1.60 | 1.53 |
| Th1–Pd | 3.199 | 2 | 0.159 | 1.63 | 1.57 |
| Sc–Pd | 2.920 | 2 | 0.152 | 1.31 | 1.61 |

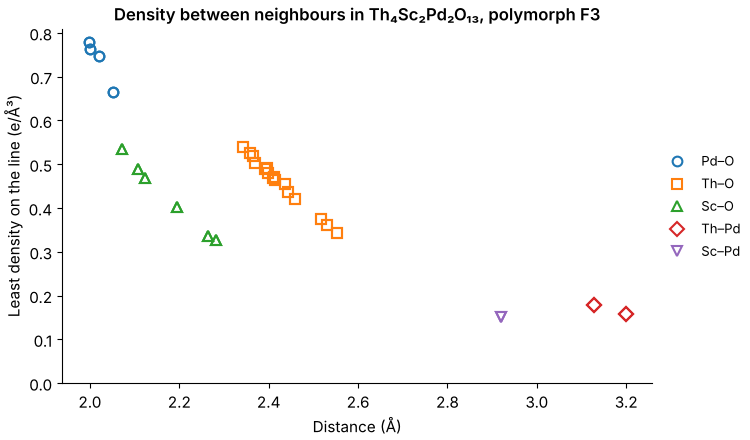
The least electron density on the straight line between each pair of neighbours, against their distance.

This is the density in e/Å³ along the densest contact of each pair of elements, against the share of the way from the first atom to the second.

| Share | Pd–O, 2.00 Å | Th–O, 2.34 Å | Sc–O, 2.07 Å | Th–Pd, 3.13 Å | Sc–Pd, 2.92 Å |
| --- | --- | --- | --- | --- | --- |
| 0.15 | 31 | 45.2 | 10.7 | 18.2 | 6.78 |
| 0.20 | 13.9 | 18.4 | 7.12 | 5.31 | 3.63 |
| 0.25 | 8.98 | 7 | 4.92 | 2.37 | 1.56 |
| 0.30 | 5.08 | 3.36 | 2.93 | 1.25 | 0.624 |
| 0.35 | 2.71 | 1.99 | 1.63 | 0.658 | 0.281 |
| 0.40 | 1.51 | 1.26 | 0.93 | 0.356 | 0.173 |
| 0.45 | 0.976 | 0.832 | 0.616 | 0.221 | 0.152 |
| 0.50 | 0.791 | 0.608 | 0.534 | 0.179 | 0.173 |
| 0.55 | 0.811 | 0.54 | 0.605 | 0.196 | 0.23 |
| 0.60 | 0.997 | 0.611 | 0.813 | 0.271 | 0.348 |
| 0.65 | 1.38 | 0.841 | 1.21 | 0.454 | 0.62 |
| 0.70 | 2 | 1.31 | 1.85 | 0.926 | 1.29 |
| 0.75 | 2.97 | 2.14 | 2.88 | 2.19 | 2.99 |
| 0.80 | 4.35 | 3.52 | 4.41 | 5.56 | 7.07 |
| 0.85 | 6.11 | 5.52 | 6.35 | 12.4 | 13.9 |

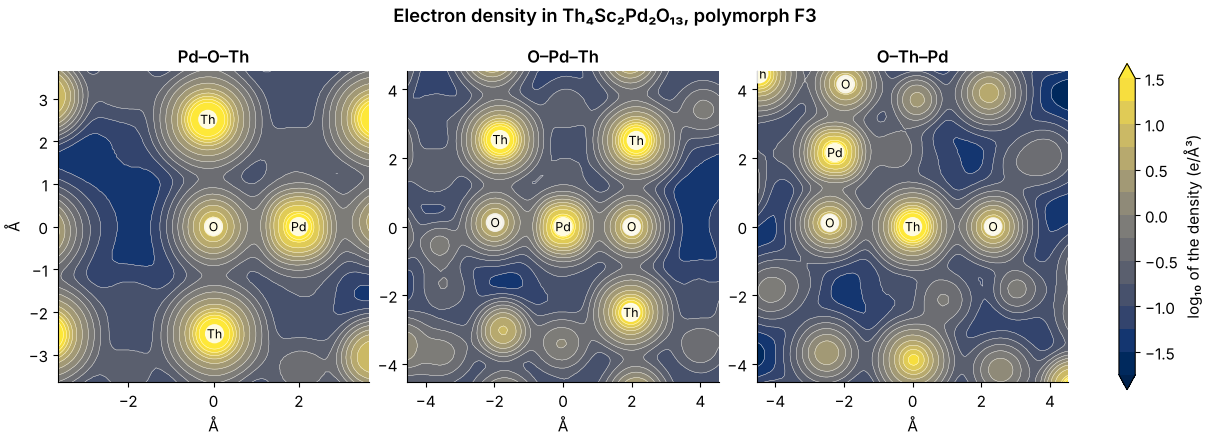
The density of all electrons in planes through Pd–O–Th, O–Pd–Th and O–Th–Pd, with contours a quarter of a decade apart. Atoms within 0.35 Å of a plane are labelled.

The electron localisation function, ELF, is near 1 where electrons pair, 0.5 in a uniform gas, and near 0 between closed shells. It was found from the smooth valence orbitals on a grid of 24×54×54 points, so it is only qualitative near a nucleus, and means nothing inside the cores. These are its values along the same lines.

| Share | Pd–O | Th–O | Sc–O | Th–Pd | Sc–Pd |
| --- | --- | --- | --- | --- | --- |
| 0.25 | 0.57 | 0.84 | 0.86 | 0.87 | 0.77 |
| 0.30 | 0.49 | 0.85 | 0.83 | 0.81 | 0.42 |
| 0.35 | 0.35 | 0.82 | 0.65 | 0.61 | 0.10 |
| 0.40 | 0.22 | 0.72 | 0.37 | 0.29 | 0.04 |
| 0.45 | 0.15 | 0.51 | 0.18 | 0.11 | 0.06 |
| 0.50 | 0.17 | 0.30 | 0.18 | 0.08 | 0.10 |
| 0.55 | 0.34 | 0.25 | 0.36 | 0.10 | 0.15 |
| 0.60 | 0.60 | 0.37 | 0.62 | 0.16 | 0.20 |
| 0.65 | 0.77 | 0.61 | 0.81 | 0.25 | 0.30 |
| 0.70 | 0.82 | 0.79 | 0.85 | 0.40 | 0.46 |
| 0.75 | 0.80 | 0.83 | 0.84 | 0.58 | 0.63 |

| Pair | Mean ELF where the density is least |
| --- | --- |
| Pd–O | 0.22 |
| Th–O | 0.22 |
| Sc–O | 0.14 |
| Th–Pd | 0.08 |
| Sc–Pd | 0.06 |

Its maxima above 0.6 that lie over 0.45 Å from every nucleus mark bonding pairs, lone pairs, or the closed outer shell of an anion or a cation. One this close to a heavy atom can lie inside its core. In a void with almost no density the function is unreliable. Those over 0.5 Å beyond the nearest atom's covalent radius aren't listed. This is the highest beside each site.

| Nearest site | ELF | Fractional position | Distance (Å) | Next nearest | Its distance (Å) |
| --- | --- | --- | --- | --- | --- |
| Th1 | 0.90 | 0.708 0.074 0.185 | 0.75 | O6 | 1.95 |
| Th2 | 0.90 | 0.750 0.722 0.130 | 0.74 | O6 | 2.03 |
| O2 | 0.88 | 0.583 0.019 0.444 | 0.61 | Th1 | 2.00 |
| Sc | 0.88 | 0.167 0.444 0.352 | 0.56 | O5 | 1.91 |
| O1 | 0.87 | 0.500 0.370 0.426 | 0.62 | Sc | 1.69 |
| O4 | 0.87 | 0.917 0.556 0.333 | 0.60 | Sc | 1.69 |
| O6 | 0.86 | 0.917 0.981 0.296 | 0.57 | Th1 | 1.95 |
| O5 | 0.84 | 0.208 0.315 0.241 | 0.59 | Sc | 1.56 |
| O7 | 0.84 | 0.250 0.519 0.167 | 0.58 | Sc | 1.57 |
| O3 | 0.84 | 0.625 0.111 0.019 | 0.59 | Th1 | 1.94 |
| Pd | 0.73 | 0.417 0.185 0.537 | 0.56 | O2 | 1.67 |

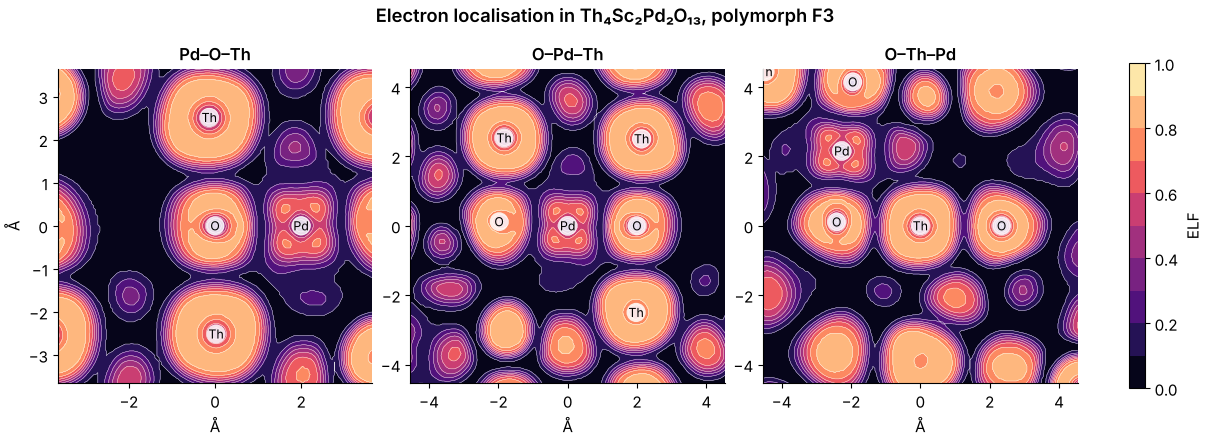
The electron localisation function of the valence electrons in planes through Pd–O–Th, O–Pd–Th and O–Th–Pd. Atoms within 0.35 Å of a plane are labelled, and values inside their cores mean nothing. Any specks or ragged edges where the density is low are numerical noise.

VASP averages an electron's electrostatic energy in the smooth density over a small sphere round each nucleus. Between atoms of one element, a lower energy tends to bind the core electrons more tightly. It isn't a core level, which also feels exchange and correlation, and the true shape of the atom's own shells inside its sphere. So calculated core levels can split by more or less. These are VASP's values in eV, with the atoms in order of atomic number.

```
 average (electrostatic) potential at core
       1-116.9953       2-116.9953       3-117.5355       4-116.6872       5-116.6872
       6-116.9405       7-116.8819       8-117.2590       9-116.9405      10-116.7983
      11-117.2590      12-116.7983      13-116.8819      14-100.6673      15-100.6673
      16 -96.3153      17 -96.3153      18 -63.7050      19 -63.1084      20 -63.1084
      21 -63.7050
```

| Site | Energy at the core (eV) | Below the element's mean (eV) | Madelung potential of the Bader charges (V) | Of the nominal charges (V) |
| --- | --- | --- | --- | --- |
| Th1 | -63.705 | +0.30 | -25.62 | -37.36 |
| Th2 | -63.108 | -0.30 | -25.70 | -37.96 |
| Sc | -100.667 | 0.00 | -23.34 | -34.93 |
| Pd | -96.315 | 0.00 | -12.05 | -24.14 |
| O1 | -116.995 | +0.02 | +12.16 | +19.91 |
| O2 | -117.535 | +0.56 | +9.86 | +21.35 |
| O3 | -116.687 | -0.29 | +15.45 | +21.93 |
| O4 | -116.941 | -0.03 | +12.61 | +20.72 |
| O5 | -116.882 | -0.09 | +15.66 | +21.89 |
| O6 | -117.259 | +0.29 | +13.78 | +22.77 |
| O7 | -116.798 | -0.18 | +15.74 | +22.22 |

The Madelung potentials are Ewald sums over point charges at the other nuclei. A higher one binds electrons more tightly, but it leaves out the atom's own charge and the shapes of its neighbours, so it need not follow small shifts. Their energy, E = ½ Σ qV, is -15.10 eV per atom with the Bader charges and -34.98 with the nominal ones.
